# The electronic properties of each polymorph of MnVFeCl8

The nominal charges in MnVFeCl8 are Mn +2, V +4, Fe +2 and Cl -1. A search with a learned interatomic potential found its low states, of which a few were chosen to stand for the rest. The states were relaxed in DFT (VASP 6.6.1, r²SCAN+rVV10, PAW, a cutoff of 600 eV, no spin-orbit coupling and no U), keeping their symmetry. They were picked by the potential's energies, as the lowest states of the close polymorphs and of some unlike ones, with samples of the orderings, so some low states are left out. The relaxations used a coarser k-mesh than the final energies and bands. Spins started parallel, so other magnetic orders weren't tried here. A structure is given by its space group, its conventional cell in Å and degrees, and one atom of each site, with its Wyckoff position and fractional coordinates. Wave vectors and meshes refer to the primitive cell that was calculated, which isn't always the one printed. An atom's neighbours are those within 1.2 times the distance of its nearest, with each distance scaled by the two atoms' covalent radii, and any within the sum of those radii.

The states, with their space group (at a looser tolerance than in the listed structures), their energy in meV per atom above the lowest in DFT and in the learned potential, their volume in Å³/atom, and their r²SCAN+rVV10 gap in eV:
F3-1 (one ordering of polymorph F3), P-1: 0.0, +0.1, 22.82, 0.24, spin-polarised
F2-1 (one ordering of polymorph F2), P-1: +0.4, +0.1, 22.95, 0.25, spin-polarised
F1-1 (one ordering of polymorph F1), P2221: +1.5, 0.0, 22.87, 0.32, spin-polarised
F3-11 (an ordering of polymorph F3), P1: +1.6, +1.2, 22.81, 0.22, spin-polarised
S32 (an ordered state), P1: +1.6, +1.1, 22.89, 0.25, spin-polarised
S30 (an ordered state), P1: +1.8, +1.1, 22.92, 0.20, spin-polarised
S71 (an ordered state), C2/m: +2.4, +1.9, 23.08, 0.31, spin-polarised
F2-13 (an ordering of polymorph F2), P1: +2.7, +1.4, 22.98, 0.27, spin-polarised
S78 (an ordered state), P2/c: +2.9, +2.4, 23.02, 0.34, spin-polarised
S82 (an ordered state), P1: +3.0, +2.4, 23.02, 0.34, spin-polarised
S79 (an ordered state of polymorph S81), P2/c: +3.1, +2.4, 23.02, 0.32, spin-polarised
S81 (an ordered state), P2: +3.1, +2.4, 23.06, 0.31, spin-polarised
S112 (an ordered state of polymorph S81), P2/c: +3.5, +2.8, 23.09, 0.30, spin-polarised
F1-5 (an ordering of polymorph F1), P1: +5.3, +4.1, 22.78, metal, spin-polarised
F2-163 (an ordering of polymorph F2), P1: +7.2, +9.4, 22.87, 0.04, not fully relaxed, spin-polarised
F1-53 (an ordering of polymorph F1), P1: +8.7, +9.1, 22.78, metal, not fully relaxed, spin-polarised
F3-155 (an ordering of polymorph F3), P1: +9.1, +9.5, 22.84, 0.04, not fully relaxed, spin-polarised
S494 (an ordered state), P1: +9.6, +9.2, 22.94, 0.18, spin-polarised
F1-205 (an ordering of polymorph F1), P1: +10.3, +11.6, 22.73, metal, not fully relaxed, spin-polarised
S384 (an ordered state), Pnc2: +11.1, +6.9, 22.61, 0.30, spin-polarised
F3-305 (an ordering of polymorph F3), P1: +12.0, +12.9, 22.86, 0.08, not fully relaxed, spin-polarised
F2-310 (an ordering of polymorph F2), P1: +12.6, +13.2, 23.01, 0.11, spin-polarised
F1-SQS (a special quasirandom structure of polymorph F1), P1: +14.8, +17.7, 22.70, 0.06, spin-polarised

The polymorphs in DFT, with the static energy of the lowest state calculated for each, in meV per atom above the lowest of all and then against the competing mixture:
F3: 0.0, +10.5
F2: +0.4, +10.9
F1: +1.5, +12.0
S32: +1.6, +12.2
S30: +1.8, +12.2
S71: +2.4, +12.9
S78: +2.9, +13.4
S82: +3.0, +13.5
S81: +3.1, +13.6
S494: +9.6, +20.1
S384: +11.1, +21.6
In static DFT MnVFeCl8 lies 10.5 meV/atom above VCl3, MnCl2 and FeCl3, which are DFT's lowest mixture of the solids that the potential put in a mixture at any temperature. With the potential's free energies shifted by DFT, the lowest polymorph with DFT and its free energy above the products in meV per atom are F3 at +11.4 at 100 K, F3 at +10.9 at 300 K, F3 at +10.2 at 450 K, F3 at +9.2 at 600 K and F2 at +61.4 at 900 K. On that basis, at 100, 300, 450 and 600 K MnVFeCl8 is unstable, and would split into FeCl3, MnCl2 and VCl3; at 900 K it is unstable, and would split into FeCl2, MnCl2 and VCl4 gas.

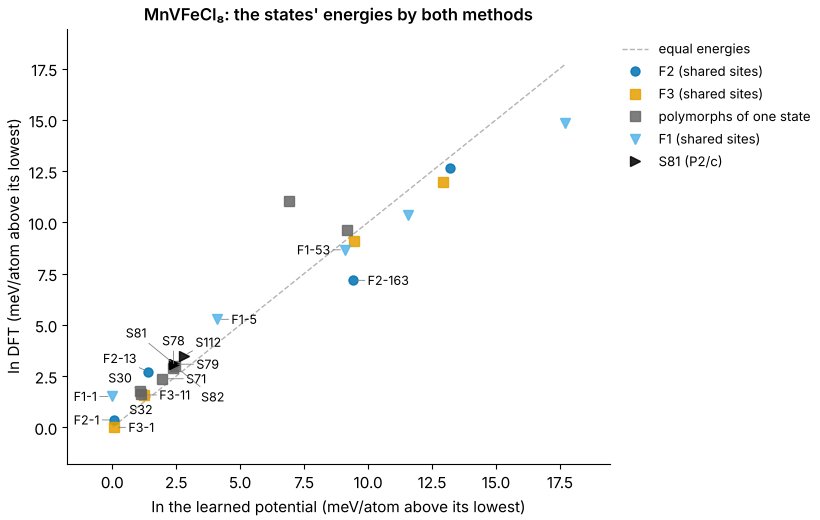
The static energies of the 23 states calculated in r²SCAN+rVV10 against the learned potential's, by polymorph. DFT puts F3-1 lowest, and the potential's lowest of these, F1-1, 1.5 meV/atom above it. After a common shift the two differ by 1.3 meV/atom, as a root mean square.

## Each polymorph's properties

Each polymorph has its own properties, averaged over its own orderings and no others. An ordering's share is the potential's, for all the orderings that it stands for, times the Boltzmann factor of what DFT changes in the energy of its cell. Where one ordering's DFT energy is rough, its polymorph keeps the potential's shares, and DFT moves no weight. An error of 1 meV per atom in a large cell is several kT, so DFT's shares can fall on one ordering by chance, and the average under the potential's own shares follows in brackets. The spread is that over the orderings. The polymorphs' properties are for static structures, with no thermal expansion and no shift of the gap by vibrations.

Polymorph F3 at 100 K: F3-1 82%, F3-11 18%. That is 1.4 effective orderings, and the weights are the potential's.
volume: 22.82 Å³/atom, spread 0.00 (22.82)
r²SCAN+rVV10 gap: 0.235 eV, spread 0.005 (0.235)
r²SCAN+rVV10 direct gap: 0.769 eV, spread 0.039 (0.769)
net moment: 1.091 μB/atom
mean inverse hole mass: 0.17 per electron mass, spread 0.02 (0.17)
mean inverse electron mass: 0.17 per electron mass, spread 0.05 (0.17)

Polymorph F3 at 200 K: F3-11 51%, F3-1 49%. That is 2.0 effective orderings, and the weights are the potential's.
volume: 22.82 Å³/atom, spread 0.01 (22.82)
r²SCAN+rVV10 gap: 0.231 eV, spread 0.007 (0.231)
r²SCAN+rVV10 direct gap: 0.736 eV, spread 0.050 (0.736)
net moment: 1.091 μB/atom
mean inverse hole mass: 0.15 per electron mass, spread 0.02 (0.15)
mean inverse electron mass: 0.13 per electron mass, spread 0.06 (0.13)

Polymorph F3 at 300 K: F3-11 64%, F3-1 36%. That is 1.9 effective orderings, and the weights are the potential's.
volume: 22.82 Å³/atom, spread 0.01 (22.82)
r²SCAN+rVV10 gap: 0.229 eV, spread 0.007 (0.229)
r²SCAN+rVV10 direct gap: 0.722 eV, spread 0.049 (0.722)
net moment: 1.091 μB/atom, spread 0.000 (1.091)
mean inverse hole mass: 0.15 per electron mass, spread 0.02 (0.15)
mean inverse electron mass: 0.11 per electron mass, spread 0.06 (0.11)

Polymorph F3 at 450 K: F3-11 73%, F3-1 27%. That is 1.7 effective orderings, and the weights are the potential's.
volume: 22.82 Å³/atom, spread 0.01 (22.82)
r²SCAN+rVV10 gap: 0.227 eV, spread 0.014 (0.227)
r²SCAN+rVV10 direct gap: 0.711 eV, spread 0.058 (0.711)
net moment: 1.091 μB/atom, spread 0.002 (1.091)
mean inverse hole mass: 0.14 per electron mass, spread 0.02 (0.14)
mean inverse electron mass: 0.10 per electron mass, spread 0.06 (0.10)

Polymorph F3 at 600 K: F3-11 74%, F3-1 22%, F3-155 3.3%. That is 1.7 effective orderings, and the weights are the potential's.
volume: 22.82 Å³/atom, spread 0.01 (22.82)
r²SCAN+rVV10 gap: 0.220 eV, spread 0.035 (0.220)
r²SCAN+rVV10 direct gap: 0.691 eV, spread 0.106 (0.691)
net moment: 1.090 μB/atom, spread 0.005 (1.090)
mean inverse hole mass: 0.14 per electron mass, spread 0.02 (0.14)
mean inverse electron mass: 0.10 per electron mass, spread 0.06 (0.10)

Polymorph F3 at 750 K: F3-11 70%, F3-1 18%, F3-155 11%, F3-305 1.2%. That is 1.9 effective orderings, and the weights are the potential's.
volume: 22.82 Å³/atom, spread 0.01 (22.82)
r²SCAN+rVV10 gap: 0.204 eV, spread 0.060 (0.204)
r²SCAN+rVV10 direct gap: 0.646 eV, spread 0.173 (0.646)
net moment: 1.087 μB/atom, spread 0.009 (1.087)
mean inverse hole mass: 0.13 per electron mass, spread 0.03 (0.13)
mean inverse electron mass: 0.10 per electron mass, spread 0.06 (0.10)

Polymorph F3 at 900 K: F3-11 60%, F3-155 21%, F3-1 14%, F3-305 4.2%. That is 2.3 effective orderings, and the weights are the potential's.
volume: 22.82 Å³/atom, spread 0.01 (22.82)
r²SCAN+rVV10 gap: 0.180 eV, spread 0.080 (0.180)
r²SCAN+rVV10 direct gap: 0.579 eV, spread 0.224 (0.579)
net moment: 1.084 μB/atom, spread 0.012 (1.084)
mean inverse hole mass: 0.12 per electron mass, spread 0.04 (0.12)
mean inverse electron mass: 0.10 per electron mass, spread 0.06 (0.10)

Polymorph F3 at 1050 K: F3-11 49%, F3-155 31%, F3-1 11%, F3-305 9.3%. That is 2.8 effective orderings, and the weights are the potential's.
volume: 22.83 Å³/atom, spread 0.02 (22.83)
r²SCAN+rVV10 gap: 0.154 eV, spread 0.089 (0.154)
r²SCAN+rVV10 direct gap: 0.509 eV, spread 0.247 (0.509)
net moment: 1.080 μB/atom, spread 0.014 (1.080)
mean inverse hole mass: 0.11 per electron mass, spread 0.04 (0.11)
mean inverse electron mass: 0.11 per electron mass, spread 0.06 (0.11)

Polymorph F3 at 1200 K: F3-11 38%, F3-155 38%, F3-305 16%, F3-1 8.1%. That is 3.1 effective orderings, and the weights are the potential's.
volume: 22.83 Å³/atom, spread 0.02 (22.83)
r²SCAN+rVV10 gap: 0.131 eV, spread 0.089 (0.131)
r²SCAN+rVV10 direct gap: 0.450 eV, spread 0.248 (0.450)
net moment: 1.077 μB/atom, spread 0.014 (1.077)
mean inverse hole mass: 0.10 per electron mass, spread 0.04 (0.10)
mean inverse electron mass: 0.11 per electron mass, spread 0.06 (0.11)

Polymorph F3 at 1500 K: F3-155 43%, F3-305 29%, F3-11 23%, F3-1 4.6%. That is 3.0 effective orderings, and the weights are the potential's.
volume: 22.84 Å³/atom, spread 0.02 (22.84)
r²SCAN+rVV10 gap: 0.101 eV, spread 0.079 (0.101)
r²SCAN+rVV10 direct gap: 0.379 eV, spread 0.220 (0.379)
net moment: 1.074 μB/atom, spread 0.013 (1.074)
mean inverse hole mass: 0.09 per electron mass, spread 0.03 (0.09)
mean inverse electron mass: 0.11 per electron mass, spread 0.07 (0.11)

Polymorph F3 at 1800 K: F3-155 42%, F3-305 41%, F3-11 14%, F3-1 2.7%. That is 2.7 effective orderings, and the weights are the potential's.
volume: 22.85 Å³/atom, spread 0.02 (22.85)
r²SCAN+rVV10 gap: 0.086 eV, spread 0.066 (0.086)
r²SCAN+rVV10 direct gap: 0.349 eV, spread 0.190 (0.349)
net moment: 1.072 μB/atom, spread 0.011 (1.072)
mean inverse hole mass: 0.08 per electron mass, spread 0.03 (0.08)
mean inverse electron mass: 0.10 per electron mass, spread 0.07 (0.10)

Polymorph F2 at 100 K: F2-1 94%, F2-13 6.2%. That is 1.1 effective orderings, and the weights are the potential's.
volume: 22.95 Å³/atom, spread 0.01 (22.95)
r²SCAN+rVV10 gap: 0.252 eV, spread 0.005 (0.252)
r²SCAN+rVV10 direct gap: 0.795 eV, spread 0.008 (0.795)
net moment: 1.091 μB/atom
mean inverse hole mass: 0.15 per electron mass, spread 0.03 (0.15)
mean inverse electron mass: 0.15 per electron mass, spread 0.02 (0.15)

Polymorph F2 at 200 K: F2-1 66%, F2-13 34%. That is 1.8 effective orderings, and the weights are the potential's.
volume: 22.96 Å³/atom, spread 0.02 (22.96)
r²SCAN+rVV10 gap: 0.257 eV, spread 0.009 (0.257)
r²SCAN+rVV10 direct gap: 0.786 eV, spread 0.016 (0.786)
net moment: 1.091 μB/atom
mean inverse hole mass: 0.11 per electron mass, spread 0.06 (0.11)
mean inverse electron mass: 0.13 per electron mass, spread 0.04 (0.13)

Polymorph F2 at 300 K: F2-13 51%, F2-1 49%. That is 2.0 effective orderings, and the weights are the potential's.
volume: 22.96 Å³/atom, spread 0.02 (22.96)
r²SCAN+rVV10 gap: 0.260 eV, spread 0.010 (0.260)
r²SCAN+rVV10 direct gap: 0.780 eV, spread 0.018 (0.780)
net moment: 1.091 μB/atom, spread 0.000 (1.091)
mean inverse hole mass: 0.09 per electron mass, spread 0.06 (0.09)
mean inverse electron mass: 0.11 per electron mass, spread 0.04 (0.11)

Polymorph F2 at 450 K: F2-13 62%, F2-1 38%. That is 1.9 effective orderings, and the weights are the potential's.
volume: 22.97 Å³/atom, spread 0.02 (22.97)
r²SCAN+rVV10 gap: 0.261 eV, spread 0.018 (0.261)
r²SCAN+rVV10 direct gap: 0.773 eV, spread 0.052 (0.773)
net moment: 1.091 μB/atom, spread 0.003 (1.091)
mean inverse hole mass: 0.08 per electron mass, spread 0.06 (0.08)
mean inverse electron mass: 0.10 per electron mass, spread 0.04 (0.10)

Polymorph F2 at 600 K: F2-13 65%, F2-1 31%, F2-163 3.5%. That is 1.9 effective orderings, and the weights are the potential's.
volume: 22.96 Å³/atom, spread 0.02 (22.96)
r²SCAN+rVV10 gap: 0.256 eV, spread 0.042 (0.256)
r²SCAN+rVV10 direct gap: 0.749 eV, spread 0.135 (0.749)
net moment: 1.089 μB/atom, spread 0.007 (1.089)
mean inverse hole mass: 0.07 per electron mass, spread 0.06 (0.07)
mean inverse electron mass: 0.10 per electron mass, spread 0.04 (0.10)

Polymorph F2 at 750 K: F2-13 62%, F2-1 26%, F2-163 11%, F2-310 1.4%. That is 2.2 effective orderings, and the weights are the potential's.
volume: 22.96 Å³/atom, spread 0.03 (22.96)
r²SCAN+rVV10 gap: 0.238 eV, spread 0.070 (0.238)
r²SCAN+rVV10 direct gap: 0.690 eV, spread 0.229 (0.690)
net moment: 1.087 μB/atom, spread 0.012 (1.087)
mean inverse hole mass: 0.07 per electron mass, spread 0.06 (0.07)
mean inverse electron mass: 0.10 per electron mass, spread 0.04 (0.10)

Polymorph F2 at 900 K: F2-13 54%, F2-163 21%, F2-1 20%, F2-310 4.4%. That is 2.6 effective orderings, and the weights are the potential's.
volume: 22.95 Å³/atom, spread 0.04 (22.95)
r²SCAN+rVV10 gap: 0.211 eV, spread 0.092 (0.211)
r²SCAN+rVV10 direct gap: 0.605 eV, spread 0.298 (0.605)
net moment: 1.082 μB/atom, spread 0.016 (1.082)
mean inverse hole mass: 0.06 per electron mass, spread 0.06 (0.06)
mean inverse electron mass: 0.09 per electron mass, spread 0.04 (0.09)

Polymorph F2 at 1050 K: F2-13 44%, F2-163 31%, F2-1 16%, F2-310 10%. That is 3.1 effective orderings, and the weights are the potential's.
volume: 22.94 Å³/atom, spread 0.05 (22.94)
r²SCAN+rVV10 gap: 0.182 eV, spread 0.102 (0.182)
r²SCAN+rVV10 direct gap: 0.517 eV, spread 0.330 (0.517)
net moment: 1.078 μB/atom, spread 0.018 (1.078)
mean inverse hole mass: 0.07 per electron mass, spread 0.06 (0.07)
mean inverse electron mass: 0.09 per electron mass, spread 0.04 (0.09)

Polymorph F2 at 1200 K: F2-163 38%, F2-13 35%, F2-310 16%, F2-1 12%. That is 3.3 effective orderings, and the weights are the potential's.
volume: 22.94 Å³/atom, spread 0.06 (22.94)
r²SCAN+rVV10 gap: 0.158 eV, spread 0.102 (0.158)
r²SCAN+rVV10 direct gap: 0.447 eV, spread 0.332 (0.447)
net moment: 1.075 μB/atom, spread 0.019 (1.075)
mean inverse hole mass: 0.07 per electron mass, spread 0.06 (0.07)
mean inverse electron mass: 0.09 per electron mass, spread 0.04 (0.09)

Polymorph F2 at 1500 K: F2-163 43%, F2-310 29%, F2-13 21%, F2-1 6.6%. That is 3.1 effective orderings, and the weights are the potential's.
volume: 22.94 Å³/atom, spread 0.06 (22.94)
r²SCAN+rVV10 gap: 0.126 eV, spread 0.091 (0.126)
r²SCAN+rVV10 direct gap: 0.367 eV, spread 0.305 (0.367)
net moment: 1.072 μB/atom, spread 0.018 (1.072)
mean inverse hole mass: 0.09 per electron mass, spread 0.07 (0.09)
mean inverse electron mass: 0.08 per electron mass, spread 0.04 (0.08)

Polymorph F2 at 1800 K: F2-163 42%, F2-310 41%, F2-13 14%, F2-1 4.0%. That is 2.8 effective orderings, and the weights are the potential's.
volume: 22.94 Å³/atom, spread 0.06 (22.94)
r²SCAN+rVV10 gap: 0.112 eV, spread 0.078 (0.112)
r²SCAN+rVV10 direct gap: 0.340 eV, spread 0.274 (0.340)
net moment: 1.071 μB/atom, spread 0.017 (1.071)
mean inverse hole mass: 0.11 per electron mass, spread 0.08 (0.11)
mean inverse electron mass: 0.07 per electron mass, spread 0.05 (0.07)

Polymorph F1 at 100 K: F1-1 100%. That is 1.0 effective orderings, and the weights are the potential's.
volume: 22.87 Å³/atom, spread 0.00 (22.87)
r²SCAN+rVV10 gap: 0.317 eV, spread 0.001 (0.317)
r²SCAN+rVV10 direct gap: 0.864 eV
net moment: 1.091 μB/atom, spread 0.000 (1.091)
density of states at the Fermi level: 0.351 per eV and atom, for under 0.05% of the weight
mean inverse hole mass: 0.20 per electron mass
mean inverse electron mass: 0.21 per electron mass

Polymorph F1 at 200 K: F1-1 99%, F1-5 1.2%. That is 1.0 effective orderings, and the weights are the potential's.
volume: 22.87 Å³/atom, spread 0.01 (22.87)
share that is metallic: 0.01, spread 0.11 (0.01)
r²SCAN+rVV10 gap: 0.313 eV, spread 0.035 (0.313)
r²SCAN+rVV10 direct gap: 0.864 eV
net moment: 1.091 μB/atom, spread 0.002 (1.091)
density of states at the Fermi level: 0.351 per eV and atom, spread 0.000 (0.351), over 1.2% of the weight
mean inverse hole mass: 0.20 per electron mass
mean inverse electron mass: 0.21 per electron mass

Polymorph F1 at 300 K: F1-1 87%, F1-5 13%. That is 1.3 effective orderings, and the weights are the potential's.
volume: 22.86 Å³/atom, spread 0.03 (22.86)
share that is metallic: 0.13, spread 0.34 (0.13)
r²SCAN+rVV10 gap: 0.276 eV, spread 0.106 (0.276)
r²SCAN+rVV10 direct gap: 0.864 eV, over 87% of the weight
net moment: 1.088 μB/atom, spread 0.006 (1.088)
density of states at the Fermi level: 0.350 per eV and atom, spread 0.002 (0.350), over 13% of the weight
mean inverse hole mass: 0.20 per electron mass, over 87% of the weight
mean inverse electron mass: 0.21 per electron mass, over 87% of the weight

Polymorph F1 at 450 K: F1-1 52%, F1-5 44%, F1-53 3.4%. That is 2.1 effective orderings, and the weights are the potential's.
volume: 22.83 Å³/atom, spread 0.05 (22.83)
share that is metallic: 0.48, spread 0.50 (0.48)
r²SCAN+rVV10 gap: 0.165 eV, spread 0.158 (0.165)
r²SCAN+rVV10 direct gap: 0.864 eV, over 52% of the weight
net moment: 1.081 μB/atom, spread 0.010 (1.081)
density of states at the Fermi level: 0.349 per eV and atom, spread 0.007 (0.349), over 48% of the weight
mean inverse hole mass: 0.20 per electron mass, over 52% of the weight
mean inverse electron mass: 0.21 per electron mass, over 52% of the weight

Polymorph F1 at 600 K: F1-5 57%, F1-1 26%, F1-53 15%, F1-205 2.7%. That is 2.4 effective orderings, and the weights are the potential's.
volume: 22.80 Å³/atom, spread 0.04 (22.80)
share that is metallic: 0.74, spread 0.44 (0.74)
r²SCAN+rVV10 gap: 0.082 eV, spread 0.138 (0.082)
r²SCAN+rVV10 direct gap: 0.864 eV, over 26% of the weight
net moment: 1.075 μB/atom, spread 0.011 (1.075)
density of states at the Fermi level: 0.345 per eV and atom, spread 0.011 (0.345), over 74% of the weight
mean inverse hole mass: 0.20 per electron mass, over 26% of the weight
mean inverse electron mass: 0.21 per electron mass, over 26% of the weight

Polymorph F1 at 750 K: F1-5 51%, F1-53 27%, F1-1 12%, F1-205 10%. That is 2.8 effective orderings, and the weights are the potential's.
volume: 22.79 Å³/atom, spread 0.04 (22.79)
share that is metallic: 0.88, spread 0.33 (0.88)
r²SCAN+rVV10 gap: 0.039 eV, spread 0.104 (0.039)
r²SCAN+rVV10 direct gap: 0.864 eV, over 12% of the weight
net moment: 1.069 μB/atom, spread 0.011 (1.069)
density of states at the Fermi level: 0.342 per eV and atom, spread 0.013 (0.342), over 88% of the weight
mean inverse hole mass: 0.20 per electron mass, over 12% of the weight
mean inverse electron mass: 0.21 per electron mass, over 12% of the weight

Polymorph F1 at 900 K: F1-5 39%, F1-53 34%, F1-205 20%, F1-1 6.1%. That is 3.2 effective orderings, and the weights are the potential's.
volume: 22.77 Å³/atom, spread 0.03 (22.77)
share that is metallic: 0.94, spread 0.24 (0.94)
r²SCAN+rVV10 gap: 0.019 eV, spread 0.076 (0.019)
r²SCAN+rVV10 direct gap: 0.864 eV, over 6.1% of the weight
net moment: 1.065 μB/atom, spread 0.011 (1.065)
density of states at the Fermi level: 0.341 per eV and atom, spread 0.013 (0.341), over 94% of the weight
mean inverse hole mass: 0.20 per electron mass, over 6.1% of the weight
mean inverse electron mass: 0.21 per electron mass, over 6.1% of the weight

Polymorph F1 at 1050 K: F1-53 36%, F1-205 31%, F1-5 30%, F1-1 3.3%. That is 3.2 effective orderings, and the weights are the potential's.
volume: 22.77 Å³/atom, spread 0.03 (22.77)
share that is metallic: 0.97, spread 0.18 (0.97)
r²SCAN+rVV10 gap: 0.010 eV, spread 0.056 (0.010)
r²SCAN+rVV10 direct gap: 0.864 eV, over 3.3% of the weight
net moment: 1.062 μB/atom, spread 0.010 (1.062)
density of states at the Fermi level: 0.340 per eV and atom, spread 0.013 (0.340)
mean inverse hole mass: 0.20 per electron mass, over 3.3% of the weight
mean inverse electron mass: 0.21 per electron mass, over 3.3% of the weight

Polymorph F1 at 1200 K: F1-205 40%, F1-53 35%, F1-5 22%, F1-1 1.9%. That is 3.0 effective orderings, and the weights are the potential's.
volume: 22.76 Å³/atom, spread 0.03 (22.76)
share that is metallic: 0.98, spread 0.14 (0.98)
r²SCAN+rVV10 gap: 0.006 eV, spread 0.043 (0.006)
r²SCAN+rVV10 direct gap: 0.864 eV, over 1.9% of the weight
net moment: 1.059 μB/atom, spread 0.010 (1.059)
density of states at the Fermi level: 0.341 per eV and atom, spread 0.013 (0.341)
mean inverse hole mass: 0.20 per electron mass, over 1.9% of the weight
mean inverse electron mass: 0.21 per electron mass, over 1.9% of the weight

Polymorph F1 at 1500 K: F1-205 55%, F1-53 31%, F1-5 14%. That is 2.4 effective orderings, and the weights are the potential's.
volume: 22.75 Å³/atom, spread 0.03 (22.75)
share that is metallic: 0.99, spread 0.09 (0.99)
r²SCAN+rVV10 gap: 0.003 eV, spread 0.028 (0.003)
r²SCAN+rVV10 direct gap: 0.864 eV, over 0.8% of the weight
net moment: 1.056 μB/atom, spread 0.009 (1.056)
density of states at the Fermi level: 0.342 per eV and atom, spread 0.013 (0.342)
mean inverse hole mass: 0.20 per electron mass, over 0.8% of the weight
mean inverse electron mass: 0.21 per electron mass, over 0.8% of the weight

Polymorph F1 at 1800 K: F1-205 64%, F1-53 26%, F1-5 9.3%. That is 2.0 effective orderings, and the weights are the potential's.
volume: 22.75 Å³/atom, spread 0.03 (22.75)
share that is metallic: 1.00, spread 0.07 (1.00)
r²SCAN+rVV10 gap: 0.001 eV, spread 0.021 (0.001)
r²SCAN+rVV10 direct gap: 0.864 eV, over 0.4% of the weight
net moment: 1.055 μB/atom, spread 0.008 (1.055)
density of states at the Fermi level: 0.343 per eV and atom, spread 0.012 (0.343)
mean inverse hole mass: 0.20 per electron mass, over 0.4% of the weight
mean inverse electron mass: 0.21 per electron mass, over 0.4% of the weight

Polymorph S32, which is taken as one ordered structure:
volume: 22.89 Å³/atom
r²SCAN+rVV10 gap: 0.247 eV
r²SCAN+rVV10 direct gap: 0.744 eV
net moment: 1.091 μB/atom
mean inverse hole mass: 0.16 per electron mass
mean inverse electron mass: 0.11 per electron mass

Polymorph S30, which is taken as one ordered structure:
volume: 22.92 Å³/atom
r²SCAN+rVV10 gap: 0.199 eV
r²SCAN+rVV10 direct gap: 0.726 eV
net moment: 1.091 μB/atom
mean inverse hole mass: 0.19 per electron mass
mean inverse electron mass: 0.13 per electron mass

Polymorph S71, which is taken as one ordered structure:
volume: 23.08 Å³/atom
r²SCAN+rVV10 gap: 0.309 eV
r²SCAN+rVV10 direct gap: 0.781 eV
net moment: 1.091 μB/atom
mean inverse hole mass: 0.30 per electron mass
mean inverse electron mass: 0.09 per electron mass

Polymorph S78, which is taken as one ordered structure:
volume: 23.02 Å³/atom
r²SCAN+rVV10 gap: 0.340 eV
r²SCAN+rVV10 direct gap: 0.875 eV
net moment: 1.091 μB/atom
mean inverse hole mass: 0.16 per electron mass
mean inverse electron mass: 0.17 per electron mass

Polymorph S82, which is taken as one ordered structure:
volume: 23.02 Å³/atom
r²SCAN+rVV10 gap: 0.336 eV
r²SCAN+rVV10 direct gap: 0.872 eV
net moment: 1.091 μB/atom
mean inverse hole mass: 0.13 per electron mass
mean inverse electron mass: 0.12 per electron mass

Polymorph S81 at 100 K, from its state S81 alone, its lowest in free energy:
volume: 23.06 Å³/atom
r²SCAN+rVV10 gap: 0.307 eV
r²SCAN+rVV10 direct gap: 0.829 eV
net moment: 1.091 μB/atom
mean inverse hole mass: 0.08 per electron mass
mean inverse electron mass: 0.15 per electron mass

Polymorph S81 at 200 K, from its state S81 alone, its lowest in free energy:
volume: 23.06 Å³/atom
r²SCAN+rVV10 gap: 0.307 eV
r²SCAN+rVV10 direct gap: 0.829 eV
net moment: 1.091 μB/atom
mean inverse hole mass: 0.08 per electron mass
mean inverse electron mass: 0.15 per electron mass

Polymorph S81 at 300 K, from its state S81 alone, its lowest in free energy:
volume: 23.06 Å³/atom
r²SCAN+rVV10 gap: 0.307 eV
r²SCAN+rVV10 direct gap: 0.829 eV
net moment: 1.091 μB/atom
mean inverse hole mass: 0.08 per electron mass
mean inverse electron mass: 0.15 per electron mass

Polymorph S81 at 450 K, from its state S81 alone, its lowest in free energy:
volume: 23.06 Å³/atom
r²SCAN+rVV10 gap: 0.307 eV
r²SCAN+rVV10 direct gap: 0.829 eV
net moment: 1.091 μB/atom
mean inverse hole mass: 0.08 per electron mass
mean inverse electron mass: 0.15 per electron mass

Polymorph S81 at 600 K, from its state S81 alone, its lowest in free energy:
volume: 23.06 Å³/atom
r²SCAN+rVV10 gap: 0.307 eV
r²SCAN+rVV10 direct gap: 0.829 eV
net moment: 1.091 μB/atom
mean inverse hole mass: 0.08 per electron mass
mean inverse electron mass: 0.15 per electron mass

Polymorph S81 at 750 K, from its state S81 alone, its lowest in free energy:
volume: 23.06 Å³/atom
r²SCAN+rVV10 gap: 0.307 eV
r²SCAN+rVV10 direct gap: 0.829 eV
net moment: 1.091 μB/atom
mean inverse hole mass: 0.08 per electron mass
mean inverse electron mass: 0.15 per electron mass

Polymorph S81 at 900 K, from its state S112 alone, its lowest in free energy:
volume: 23.09 Å³/atom
r²SCAN+rVV10 gap: 0.297 eV
r²SCAN+rVV10 direct gap: 0.803 eV
net moment: 1.091 μB/atom
mean inverse hole mass: 0.30 per electron mass
mean inverse electron mass: 0.17 per electron mass

Polymorph S81 at 1050 K, from its state S112 alone, its lowest in free energy:
volume: 23.09 Å³/atom
r²SCAN+rVV10 gap: 0.297 eV
r²SCAN+rVV10 direct gap: 0.803 eV
net moment: 1.091 μB/atom
mean inverse hole mass: 0.30 per electron mass
mean inverse electron mass: 0.17 per electron mass

Polymorph S81 at 1200 K, from its state S112 alone, its lowest in free energy:
volume: 23.09 Å³/atom
r²SCAN+rVV10 gap: 0.297 eV
r²SCAN+rVV10 direct gap: 0.803 eV
net moment: 1.091 μB/atom
mean inverse hole mass: 0.30 per electron mass
mean inverse electron mass: 0.17 per electron mass

Polymorph S81 at 1500 K, from its state S112 alone, its lowest in free energy:
volume: 23.09 Å³/atom
r²SCAN+rVV10 gap: 0.297 eV
r²SCAN+rVV10 direct gap: 0.803 eV
net moment: 1.091 μB/atom
mean inverse hole mass: 0.30 per electron mass
mean inverse electron mass: 0.17 per electron mass

Polymorph S81 at 1800 K, from its state S112 alone, its lowest in free energy:
volume: 23.09 Å³/atom
r²SCAN+rVV10 gap: 0.297 eV
r²SCAN+rVV10 direct gap: 0.803 eV
net moment: 1.091 μB/atom
mean inverse hole mass: 0.30 per electron mass
mean inverse electron mass: 0.17 per electron mass

Polymorph S494, which is taken as one ordered structure:
volume: 22.94 Å³/atom
r²SCAN+rVV10 gap: 0.183 eV
r²SCAN+rVV10 direct gap: 0.698 eV
net moment: 1.091 μB/atom
mean inverse hole mass: 0.22 per electron mass
mean inverse electron mass: 0.06 per electron mass

Polymorph S384, which is taken as one ordered structure:
volume: 22.61 Å³/atom
r²SCAN+rVV10 gap: 0.296 eV
r²SCAN+rVV10 direct gap: 0.794 eV
net moment: 1.091 μB/atom
mean inverse hole mass: 0.57 per electron mass
mean inverse electron mass: 0.07 per electron mass

The average r²SCAN+rVV10 gap of polymorph F2 at 300 K, as each ordering's share times its value:
F2-13: 0.5064 × 0.270 = 0.1366
F2-1: 0.4935 × 0.250 = 0.1236
The sum is 0.2602 over shares of 0.9999, which gives 0.260 eV.

The average r²SCAN+rVV10 gap of polymorph F2 at 900 K, as each ordering's share times its value:
F2-13: 0.5390 × 0.270 = 0.1454
F2-163: 0.2120 × 0.044 = 0.0094
F2-1: 0.2048 × 0.250 = 0.0513
F2-310: 0.0442 × 0.115 = 0.0051
The sum is 0.2112 over shares of 1.0001, which gives 0.211 eV.

The average r²SCAN+rVV10 gap of polymorph F3 at 300 K, as each ordering's share times its value:
F3-11: 0.6434 × 0.224 = 0.1438
F3-1: 0.3565 × 0.238 = 0.0848
The sum is 0.2286 over shares of 0.9999, which gives 0.229 eV.

The average r²SCAN+rVV10 gap of polymorph F3 at 900 K, as each ordering's share times its value:
F3-11: 0.6036 × 0.224 = 0.1349
F3-155: 0.2101 × 0.037 = 0.0078
F3-1: 0.1442 × 0.238 = 0.0343
F3-305: 0.0421 × 0.078 = 0.0033
The sum is 0.1803 over shares of 1.0000, which gives 0.180 eV.

The average r²SCAN+rVV10 gap of polymorph F1 at 300 K, as each ordering's share times its value:
F1-1: 0.8707 × 0.317 = 0.2756
F1-5: 0.1284 × 0.000 = 0.0000
F1-53: 0.0009 × 0.000 = 0.0000
The sum is 0.2756 over shares of 1.0000, which gives 0.276 eV.

The average r²SCAN+rVV10 gap of polymorph F1 at 900 K, as each ordering's share times its value:
F1-5: 0.3932 × 0.000 = 0.0000
F1-53: 0.3421 × 0.000 = 0.0000
F1-205: 0.2036 × 0.000 = 0.0000
F1-1: 0.0610 × 0.317 = 0.0193
The sum is 0.0193 over shares of 0.9999, which gives 0.019 eV.

The mean density of states of polymorph F2 at 300 K, per eV and atom, every 0.2 eV from -8 eV, with each ordering's valence top or Fermi level at 0:
0.00 0.00 0.00 0.00 0.00 0.00 0.00 0.03 0.44 0.77 0.75 0.29 0.24 0.41 0.47 0.67 0.99 1.31 1.28 1.17 1.15 1.19 1.19 1.11 1.11 1.26 1.29 1.22 1.19 1.39 1.32 1.31 0.97 0.71 0.24 0.02 0.03 0.40 0.57 0.52 0.29 0.19 0.65 0.53 0.36 0.12 0.22 0.50 0.18 0.02 0.30 0.22 0.32 0.08 0.17 0.54 0.83 0.68 0.76 0.53 0.18 0.47 0.34 0.02 0.00 0.00 0.02 0.06 0.11 0.16 0.17 0.24 0.20 0.10 0.19 0.29 0.40 0.46 0.55 0.63 0.61 0.67

The mean density of states of polymorph F2 at 900 K, per eV and atom, every 0.2 eV from -8 eV, with each ordering's valence top or Fermi level at 0:
0.00 0.00 0.00 0.00 0.00 0.00 0.00 0.02 0.39 0.78 0.74 0.30 0.30 0.42 0.53 0.72 1.04 1.32 1.26 1.17 1.15 1.19 1.19 1.10 1.16 1.27 1.30 1.23 1.21 1.35 1.32 1.22 0.88 0.65 0.22 0.02 0.07 0.40 0.59 0.49 0.27 0.21 0.65 0.51 0.35 0.11 0.24 0.44 0.18 0.10 0.29 0.27 0.31 0.11 0.25 0.55 0.80 0.72 0.70 0.44 0.20 0.42 0.30 0.03 0.01 0.00 0.02 0.07 0.12 0.17 0.17 0.22 0.20 0.11 0.20 0.30 0.39 0.49 0.55 0.61 0.63 0.70

The mean density of states of polymorph F3 at 300 K, per eV and atom, every 0.2 eV from -8 eV, with each ordering's valence top or Fermi level at 0:
0.00 0.00 0.00 0.00 0.00 0.00 0.00 0.05 0.52 0.73 0.69 0.28 0.23 0.45 0.54 0.75 1.05 1.24 1.28 1.17 1.15 1.25 1.22 1.07 1.14 1.27 1.25 1.19 1.19 1.35 1.28 1.32 0.94 0.61 0.22 0.02 0.05 0.47 0.58 0.50 0.21 0.25 0.64 0.52 0.35 0.07 0.25 0.46 0.18 0.08 0.32 0.22 0.26 0.06 0.23 0.70 0.73 0.69 0.78 0.45 0.17 0.51 0.26 0.01 0.00 0.01 0.02 0.04 0.11 0.20 0.19 0.25 0.14 0.07 0.22 0.38 0.40 0.50 0.56

The mean density of states of polymorph F3 at 900 K, per eV and atom, every 0.2 eV from -8 eV, with each ordering's valence top or Fermi level at 0:
0.00 0.00 0.00 0.00 0.00 0.00 0.00 0.05 0.52 0.75 0.66 0.28 0.25 0.46 0.58 0.79 1.07 1.24 1.26 1.16 1.19 1.26 1.20 1.07 1.17 1.27 1.25 1.18 1.21 1.32 1.31 1.28 0.89 0.56 0.20 0.02 0.10 0.45 0.59 0.48 0.21 0.29 0.63 0.47 0.35 0.09 0.29 0.39 0.16 0.13 0.31 0.20 0.25 0.14 0.33 0.69 0.70 0.68 0.76 0.42 0.19 0.44 0.22 0.01 0.01 0.01 0.03 0.06 0.14 0.19 0.19 0.21 0.14 0.12 0.26 0.36 0.41 0.50 0.55

The mean density of states of polymorph F1 at 300 K, per eV and atom, every 0.2 eV from -8 eV, with each ordering's valence top or Fermi level at 0:
0.00 0.00 0.00 0.00 0.00 0.00 0.00 0.02 0.28 0.92 0.87 0.32 0.30 0.24 0.31 0.53 1.22 1.29 1.11 1.09 1.17 1.33 1.23 1.10 1.12 1.18 1.42 1.43 1.18 1.08 1.10 1.23 1.30 0.81 0.24 0.03 0.20 0.53 0.23 0.38 0.45 0.15 0.74 0.49 0.14 0.34 0.39 0.44 0.05 0.04 0.18 0.27 0.24 0.18 0.13 0.56 0.74 0.57 0.96 0.54 0.23 0.32 0.45 0.07 0.01 0.02 0.03 0.07 0.10 0.14 0.21 0.22 0.20 0.15 0.15 0.22 0.33 0.50 0.59

The mean density of states of polymorph F1 at 900 K, per eV and atom, every 0.2 eV from -8 eV, with each ordering's valence top or Fermi level at 0:
0.00 0.00 0.00 0.00 0.00 0.00 0.00 0.09 0.51 0.69 0.53 0.44 0.41 0.43 0.63 0.96 1.22 1.12 1.18 1.19 1.23 1.27 1.09 1.09 1.25 1.39 1.42 1.20 1.08 1.08 1.20 1.23 0.94 0.43 0.17 0.13 0.34 0.46 0.34 0.37 0.32 0.43 0.44 0.41 0.35 0.21 0.29 0.25 0.20 0.27 0.25 0.23 0.21 0.27 0.55 0.70 0.66 0.71 0.54 0.35 0.28 0.35 0.12 0.01 0.01 0.03 0.04 0.08 0.10 0.16 0.27 0.21 0.15 0.14 0.21 0.31 0.42 0.52 0.57

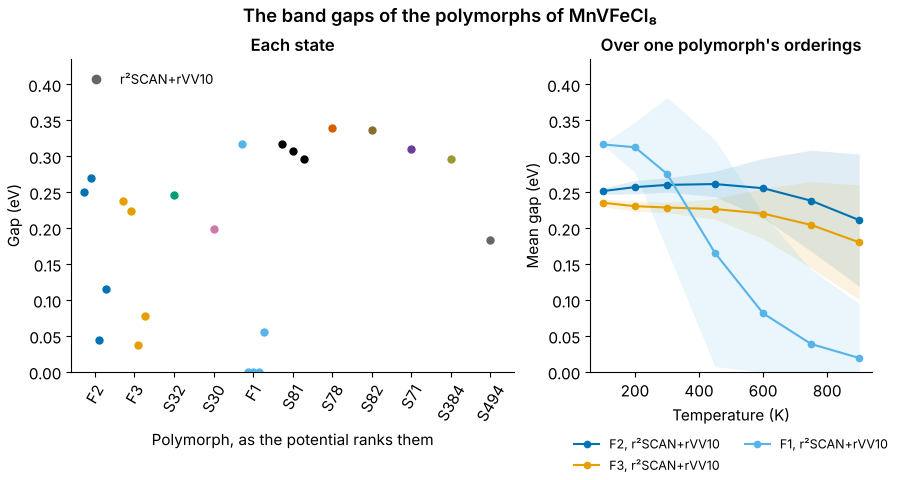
Left, the gaps of each polymorph's states that have DFT (a metal counts as 0); in r²SCAN+rVV10 F2 has 0.04 to 0.27 eV. Right, each polymorph with shared sites averaged over its own static orderings alone, with their spread shaded. In r²SCAN+rVV10 F2 has 0.26 eV at 300 K and 0.21 at 900 K; F3 has 0.23 eV at 300 K and 0.18 at 900 K; F1 has 0.28 eV at 300 K and 0.02 at 900 K.

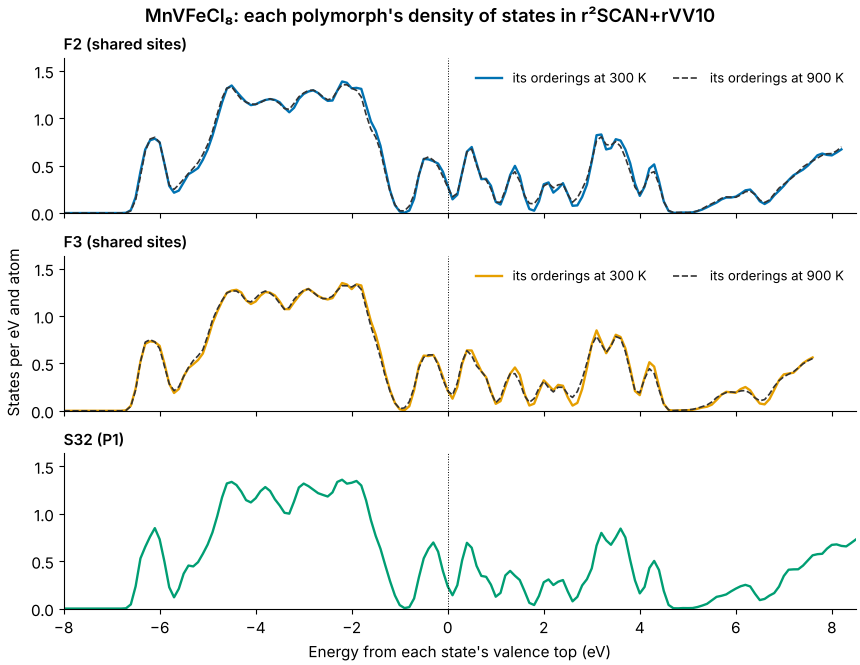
The density of states of F2, F3 and S32, the lowest 3 polymorphs in the potential at 300 K that have DFT. F2 and F3 are each averaged over its own static orderings, as weighted at 300 and 900 K. Each state's valence top is put at 0, and each is smeared by 0.1 eV.
